# Work function: SrSn3PbTe9, polymorph F1

The slabs' levels are VASP's, in r²SCAN+rVV10.

The nominal charges in SrSn3PbTe9 are Sr +2, Sn +4, Pb +4 and Te -2.

## Set-up

The slabs are cut from polymorph F1, in its state S7, as DFT relaxed it. The slabs are those of the surface energies, with the same indices.

As it is calculated here, without spin or U, the crystal is a metal, so it has a work function and no band edges. That is the energy from the Fermi level to the vacuum just outside a face.

## The (010) face

The slab has 42 atoms in 1 repeat of the crystal, and as cut is 12.9 Å thick. No thicker one was run in DFT.

This is VASP's electrostatic energy of an electron, averaged over planes, on the slab's own zero. Each pair is a height above the slab's middle in Å and the energy in eV.

```
−13.64 4.446; −13.14 4.446; −12.64 4.446; −12.14 4.447; −11.64 4.447; −11.14 4.447; −10.64 4.448; −10.14 4.448; −9.64 4.447; −9.14 4.443; −8.64 4.422; −8.14 4.337; −7.64 3.999; −7.14 2.572; −6.64 −0.885; −6.14 −3.084; −5.64 −3.725; −5.14 −4.874; −4.64 −5.749; −4.14 −6.290; −3.64 −6.394; −3.14 −5.372; −2.64 −4.662; −2.14 −5.070; −1.64 −4.876; −1.14 −4.323; −0.64 −4.550; −0.14 −4.696; 0.36 −4.958; 0.86 −5.937; 1.36 −5.882; 1.86 −4.896; 2.36 −4.530; 2.86 −4.317; 3.36 −4.758; 3.86 −5.765; 4.36 −6.249; 4.86 −5.572; 5.36 −5.423; 5.86 −4.690; 6.36 −2.536; 6.86 1.101; 7.36 3.532; 7.86 4.560; 8.36 4.803; 8.86 4.864; 9.36 4.878; 9.86 4.882; 10.36 4.882; 10.86 4.882; 11.36 4.882; 11.86 4.881; 12.36 4.881; 12.86 4.881; 13.36 4.881; 13.86 4.881
```

The vacuum level, read 1.5 Å from the cell's edge, is 4.446 eV below the slab and 4.881 above it. It changes by 0.001 eV over the next 0.7 Å inward.

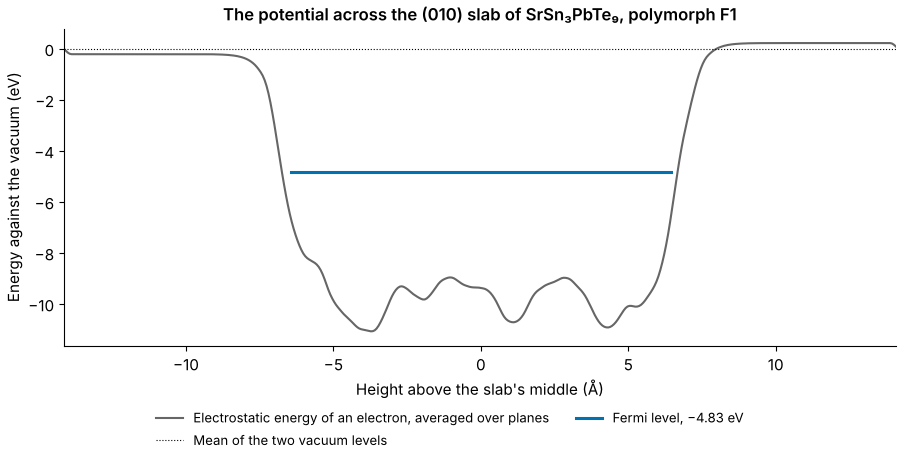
The potential across the (010) slab in r²SCAN+rVV10, with its Fermi level. The step at the cell's edge is the dipole correction.

```
 E-fermi :  -0.1647     XC(G=0):  -5.0558     alpha+bet : -4.9993
```

The slab's Fermi level is −0.165 eV, so its work function is 4.61 and 5.05 eV below and above.

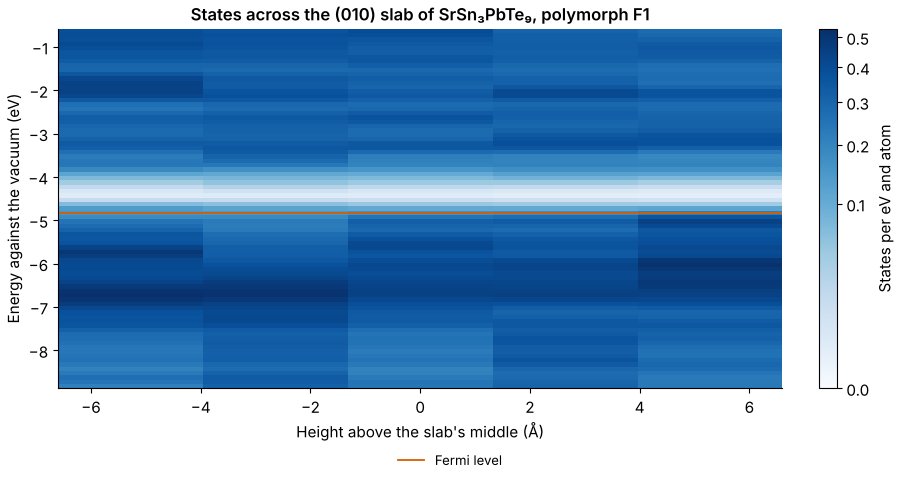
The density of states in slices across the (010) slab in r²SCAN+rVV10, counting only what lies within the atoms' spheres, with each atom shared between its two nearest slices. It comes from a 8×2×1 mesh with each level broadened by a Gaussian of 0.1 eV, so edges are blurred and a wide band can show false dips. The colour scale is stretched at its low end, so that faint states show.

## The (011) face

The slab has 42 atoms in 1 repeat of the crystal, and as cut is 12.0 Å thick. No thicker one was run in DFT.

This is VASP's electrostatic energy of an electron, averaged over planes, on the slab's own zero. Each pair is a height above the slab's middle in Å and the energy in eV.

```
−13.20 4.580; −12.70 4.581; −12.20 4.581; −11.70 4.581; −11.20 4.581; −10.70 4.581; −10.20 4.582; −9.70 4.581; −9.20 4.580; −8.70 4.571; −8.20 4.534; −7.70 4.385; −7.20 3.782; −6.70 1.911; −6.20 −0.549; −5.70 −3.787; −5.20 −6.253; −4.70 −6.201; −4.20 −5.102; −3.70 −5.004; −3.20 −5.767; −2.70 −5.224; −2.20 −4.267; −1.70 −4.870; −1.20 −6.241; −0.70 −5.971; −0.20 −4.776; 0.30 −4.364; 0.80 −5.262; 1.30 −5.703; 1.80 −5.340; 2.30 −4.799; 2.80 −5.437; 3.30 −6.166; 3.80 −5.797; 4.30 −5.006; 4.80 −5.183; 5.30 −5.750; 5.80 −4.064; 6.30 0.195; 6.80 3.219; 7.30 4.260; 7.80 4.517; 8.30 4.582; 8.80 4.598; 9.30 4.603; 9.80 4.604; 10.30 4.604; 10.80 4.604; 11.30 4.604; 11.80 4.604; 12.30 4.604; 12.80 4.604; 13.30 4.604
```

The vacuum level, read 1.5 Å from the cell's edge, is 4.581 eV below the slab and 4.604 above it. It changes by 0.000 eV over the next 0.7 Å inward.

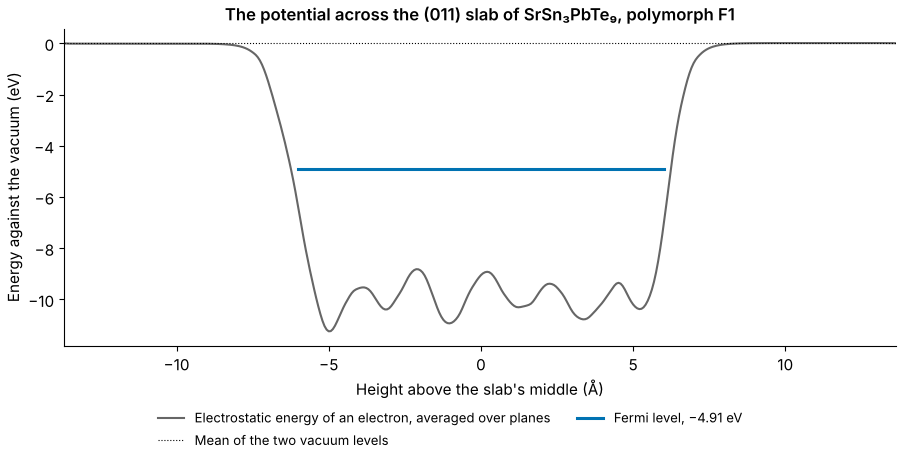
The potential across the (011) slab in r²SCAN+rVV10, with its Fermi level.

At each point of the relaxation the driver returned the mean vacuum level and the Fermi level, in eV.

| Point | Vacuum | Fermi level | Difference |
| --- | --- | --- | --- |
| 1 | 4.589 | −0.325 | 4.914 |
| 2 | 4.592 | −0.317 | 4.909 |

```
 E-fermi :  -0.3171     XC(G=0):  -4.9674     alpha+bet : -4.8850
```

The slab's Fermi level is −0.317 eV, so its work function is 4.90 and 4.92 eV below and above.

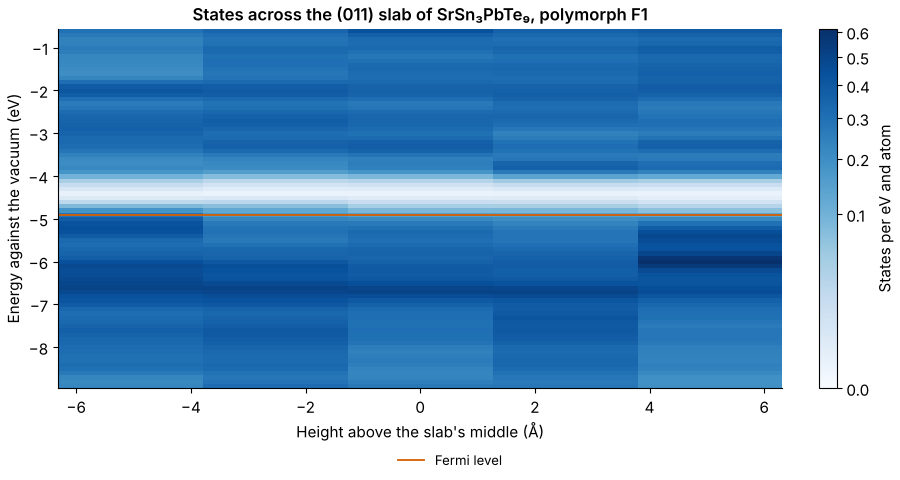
The density of states in slices across the (011) slab in r²SCAN+rVV10, counting only what lies within the atoms' spheres, with each atom shared between its two nearest slices. It comes from a 8×2×1 mesh with each level broadened by a Gaussian of 0.1 eV, so edges are blurred and a wide band can show false dips. The colour scale is stretched at its low end, so that faint states show.

## Result and limits

In r²SCAN+rVV10 the work function is 4.61 and 5.05 eV on the two sides of (010) and 4.90 and 4.92 eV on the two sides of (011). The faces are clean and in vacuum. Water, adsorbates or another termination add dipoles, which would move these levels. Spin–orbit coupling is left out. (010) is at PET-MAD's geometry, and has no error bar.
